# Phonon polaritons: In4TeCl16, polymorph S8

The nominal charges in In4TeCl16 are In +3, Te +4 and Cl -1.

The modes are from r²SCAN+rVV10, and the response to a field from r²SCAN, in our DFT code.

Light and a polar vibration of the same frequency mix into a phonon polariton. Its wave vector is k = 2πν√ε(ν), where ε(ν) is ε∞ plus each mode's S/(ν₀² − ν²). The strengths S follow from the Born charges and the modes, and are printed in the log of the infrared spectrum.

With ε∞ of 2.781, 2.958 and 3.250 along x, y and z, and without damping, these give the following. A dash marks a negative permittivity, at which no wave travels. Only the diagonal is used, which is approximate in a crystal of this low symmetry.

| cm⁻¹ | ε xx | ε yy | ε zz | k/2π along x, y, z's fields (cm⁻¹) |
| --- | --- | --- | --- | --- |
| 5.4 | 3.49 | 5.65 | 9.34 | 10 13 17 |
| 10.4 | 3.50 | 5.66 | 9.47 | 19 25 32 |
| 15.4 | 3.50 | 5.72 | 9.91 | 29 37 48 |
| 20.4 | 3.50 | 5.67 | 8.57 | 38 49 60 |
| 25.4 | 3.51 | 5.72 | 9.53 | 48 61 78 |
| 30.4 | 3.52 | 5.76 | 10.03 | 57 73 96 |
| 35.4 | 3.53 | 5.81 | 10.79 | 67 85 116 |
| 40.4 | 3.56 | 5.88 | 12.00 | 76 98 140 |
| 45.4 | 3.64 | 5.90 | 16.97 | 87 110 187 |
| 50.4 | 3.50 | 6.05 | 11.98 | 94 124 174 |
| 55.4 | 3.49 | 6.11 | -10.72 | 104 137 – |
| 60.4 | 3.55 | 6.24 | 4.18 | 114 151 123 |
| 65.4 | 3.59 | 6.46 | 6.50 | 124 166 167 |
| 70.4 | 3.63 | 6.54 | 7.46 | 134 180 192 |
| 75.4 | 3.68 | 6.79 | 8.38 | 145 197 218 |
| 80.4 | 3.76 | 7.09 | 9.23 | 156 214 244 |
| 85.4 | 3.80 | 7.28 | 10.09 | 167 230 271 |
| 90.4 | 3.98 | 7.85 | 10.94 | 180 253 299 |
| 95.4 | 4.90 | 8.59 | 12.41 | 211 280 336 |
| 100.4 | 1.06 | 9.27 | 14.38 | 103 306 381 |
| 105.4 | 2.68 | 11.57 | 17.72 | 173 359 444 |
| 110.4 | 2.89 | 14.78 | 19.81 | 188 424 491 |
| 115.4 | 3.32 | 35.76 | 72.15 | 210 690 980 |
| 120.4 | 3.41 | -39.21 | -10.82 | 222 – – |
| 125.4 | 3.46 | -6.40 | 20.09 | 233 – 562 |
| 130.4 | 3.29 | -1.11 | -4.43 | 237 – – |
| 135.4 | 3.55 | 0.69 | 213.25 | 255 113 1977 |
| 140.4 | 3.38 | 2.19 | -7.98 | 258 208 – |
| 145.4 | 3.50 | 1.57 | -2.61 | 272 182 – |
| 150.4 | 3.47 | 2.83 | -0.50 | 280 253 – |
| 155.4 | 3.52 | 3.43 | 0.83 | 292 288 141 |
| 160.4 | 3.56 | 3.92 | 1.80 | 303 318 215 |
| 165.4 | 3.60 | 4.39 | 2.59 | 314 347 266 |
| 170.4 | 3.65 | 4.92 | 3.28 | 325 378 309 |
| 175.4 | 3.69 | 5.68 | 3.97 | 337 418 349 |
| 180.4 | 3.75 | 5.85 | 4.41 | 349 436 379 |
| 185.4 | 3.75 | 29.29 | 5.18 | 359 1003 422 |
| 190.4 | 3.88 | 1.70 | 6.03 | 375 248 467 |
| 195.4 | 3.91 | 5.91 | 6.97 | 386 475 516 |
| 200.4 | 3.99 | 7.75 | 8.39 | 401 558 580 |
| 205.4 | 4.09 | 11.03 | 10.88 | 416 682 677 |
| 210.4 | 4.23 | 31.39 | 19.56 | 433 1179 931 |
| 215.4 | 4.20 | -5.34 | -43.01 | 441 – – |
| 220.4 | 4.58 | 2.88 | 2.78 | 472 374 368 |
| 225.4 | 4.71 | 7.14 | 11.11 | 489 602 751 |
| 230.4 | 4.89 | 5.93 | 6.93 | 509 561 606 |
| 235.4 | 5.42 | 12.75 | -39.63 | 548 841 – |
| 240.4 | 7.75 | -20.74 | -2.56 | 669 – – |
| 245.4 | -5.14 | -7.10 | -33.69 | – – – |
| 250.4 | 2.62 | -2.40 | -9.03 | 405 – – |
| 255.4 | 3.89 | -3.94 | -5.02 | 504 – – |
| 260.4 | 4.65 | -1.72 | -3.59 | 561 – – |
| 265.4 | 5.48 | -0.98 | -2.72 | 621 – – |
| 270.4 | 6.70 | -0.29 | -1.72 | 700 – – |
| 275.4 | 9.68 | -0.07 | -1.01 | 857 – – |
| 280.4 | 23.65 | 0.42 | -0.12 | 1363 181 – |
| 285.4 | -15.89 | 0.67 | -0.73 | – 234 – |
| 290.4 | -5.06 | 0.90 | 0.17 | – 275 120 |
| 295.4 | -1.68 | 1.11 | 0.11 | – 311 97 |
| 300.4 | -0.29 | 1.29 | 0.40 | – 341 190 |
| 305.4 | 0.48 | 1.45 | 0.63 | 211 367 242 |
| 310.4 | 0.98 | 1.60 | 0.82 | 307 392 281 |
| 315.4 | 1.35 | 1.74 | 0.99 | 366 416 314 |
| 320.4 | 1.64 | 1.88 | 1.14 | 411 440 342 |
| 325.4 | 1.90 | 2.03 | 1.28 | 449 464 368 |
| 330.4 | 2.16 | 2.20 | 1.41 | 485 491 392 |
| 335.4 | 2.45 | 2.43 | 1.54 | 525 523 416 |
| 340.4 | 2.87 | 2.78 | 1.68 | 576 567 441 |
| 345.4 | 3.75 | 3.56 | 1.90 | 669 651 476 |
| 350.4 | 9.46 | 8.73 | 2.88 | 1078 1036 595 |
| 355.4 | -1.74 | -2.39 | 1.14 | – – 379 |
| 360.4 | 0.57 | 0.66 | 1.56 | 271 293 451 |
| 365.4 | 1.18 | 1.21 | 1.72 | 396 402 479 |
| 370.4 | 1.47 | 1.48 | 1.81 | 450 451 499 |
| 375.4 | 1.66 | 1.65 | 1.89 | 483 482 516 |
| 380.4 | 1.79 | 1.76 | 1.95 | 508 505 532 |
| 385.4 | 1.88 | 1.85 | 2.01 | 529 525 546 |
| 390.4 | 1.96 | 1.93 | 2.06 | 546 542 560 |
| 395.4 | 2.02 | 1.99 | 2.11 | 562 558 574 |
| 400.4 | 2.07 | 2.04 | 2.15 | 577 572 587 |
| 405.4 | 2.12 | 2.09 | 2.19 | 590 586 600 |
| 410.4 | 2.16 | 2.13 | 2.23 | 603 598 612 |
| 415.4 | 2.19 | 2.16 | 2.26 | 615 611 625 |
| 420.4 | 2.23 | 2.20 | 2.29 | 627 623 637 |
| 425.4 | 2.25 | 2.23 | 2.32 | 639 635 649 |
| 430.4 | 2.28 | 2.25 | 2.35 | 650 646 660 |
| 435.4 | 2.30 | 2.28 | 2.38 | 661 658 672 |
| 440.4 | 2.32 | 2.30 | 2.41 | 671 669 683 |
| 445.4 | 2.34 | 2.33 | 2.43 | 682 679 695 |

Where some of the whole tensor's principal values are negative and others positive the crystal is hyperbolic, and guides light on cones. These are the ranges over which the number of negative values stays the same, leaving out those narrower than 3 cm⁻¹:

| From (cm⁻¹) | To (cm⁻¹) | Signs |
| --- | --- | --- |
| 54 | 57 | one principal value negative |
| 126 | 131 | two negative |
| 138 | 142 | one principal value negative |
| 147 | 152 | one principal value negative |
| 238 | 243 | two negative |
| 244 | 251 | two negative |
| 257 | 262 | two negative |
| 263 | 271 | two negative |
| 276 | 283 | one principal value negative |
| 283 | 286 | two negative |
| 293 | 302 | one principal value negative |
| 352 | 355 | two negative |

A flat face binds a surface polariton near where ε rises through −1, and a small sphere resonates where it rises through −2. Taking each axis as if it were isotropic, and leaving out crossings that lie within 1 cm⁻¹ of a mode with strength along that axis:

| Axis | ε = −1 (cm⁻¹) | ε = −2 (cm⁻¹) |
| --- | --- | --- |
| x | 246, 297, 356 | 246, 295, 355 |
| y | 251, 265 | 129, 259 |
| z | 57, 121, 125, 149, 219, 241, 275, 285 | 57, 121, 124, 218, 240 |

With a break of under 0.5 cm⁻¹ taken as none, the widest band in which ε is under −1 is 282.9–297.4 cm⁻¹ along x, 237.2–251.2 cm⁻¹ along y and 244.0–275.5 cm⁻¹ along z. Such a band can end within 1 cm⁻¹ of a mode, and so at a crossing that the table leaves out.

Along y the end at 251.2 cm⁻¹ is only a weak mode's break. With breaks of under 2 cm⁻¹ passed over, as a little damping would close them, the band goes on to 265.3 cm⁻¹.

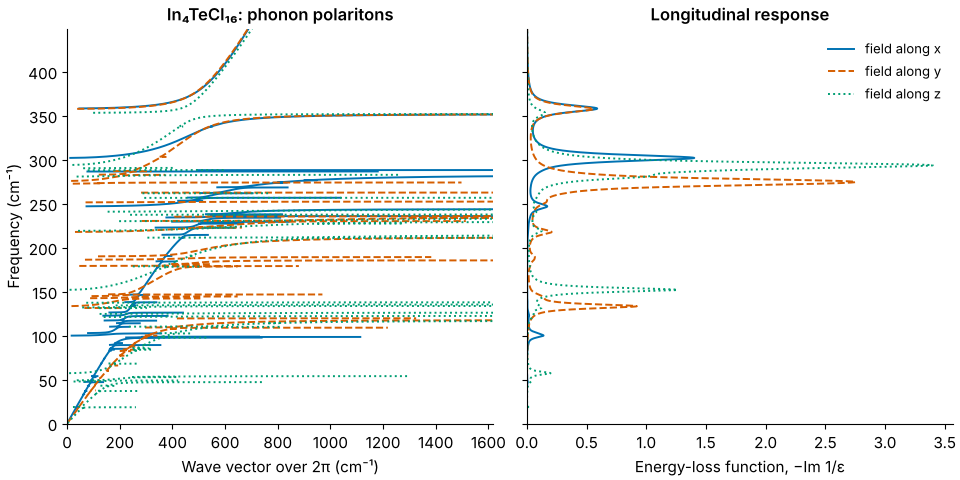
Left: the dispersion of light in polymorph S8 of In4TeCl16, without damping, for a field along each Cartesian axis. No wave travels where a curve is missing. Right: the energy-loss function with the assumed widths, which peaks at the longitudinal frequencies.

The widest ranges over which it is hyperbolic without a break, on a grid with steps of 0.07 cm⁻¹, are 236–283, 138–152 and 288–302 cm⁻¹.
